# Powder patterns and thermal motion: Fe3Si4Se12F, polymorph S1

DFT here is VASP in r²SCAN+rVV10.

The nominal charges in Fe3Si4Se12F are Fe +3, Si +4, Se -2 and F -1.

The phonons here are calculated in the learned interatomic potential that was used for the structure search.

A powder pattern is how a laboratory would recognise the phase. The lines' places follow from the cell by Bragg's law, λ = 2d sin θ, and their strengths from the structure factor F = Σ f·exp(−2π² g·U·g)·exp(2πi g·r), summed over the atoms. Here g is the reciprocal vector of length 1/d, r an atom's place, U its tensor of mean square displacements, and f its scattering strength. For X-rays f starts at the atomic number and falls with sin θ/λ, and for neutrons it's a fixed length, which doesn't grow with the atomic number. Both come from standard tables for neutral, natural atoms. The wavelength is set to λ = 1.5406 Å (copper Kα₁) throughout.

Polymorph S1's values are those of ordering S1 (P1, 20 atoms) alone. It stands for 100% of the weight at 300 K, which is its own and that of any other orderings that weren't calculated and are assigned to it. It is periodic, so disorder among the sites isn't included.

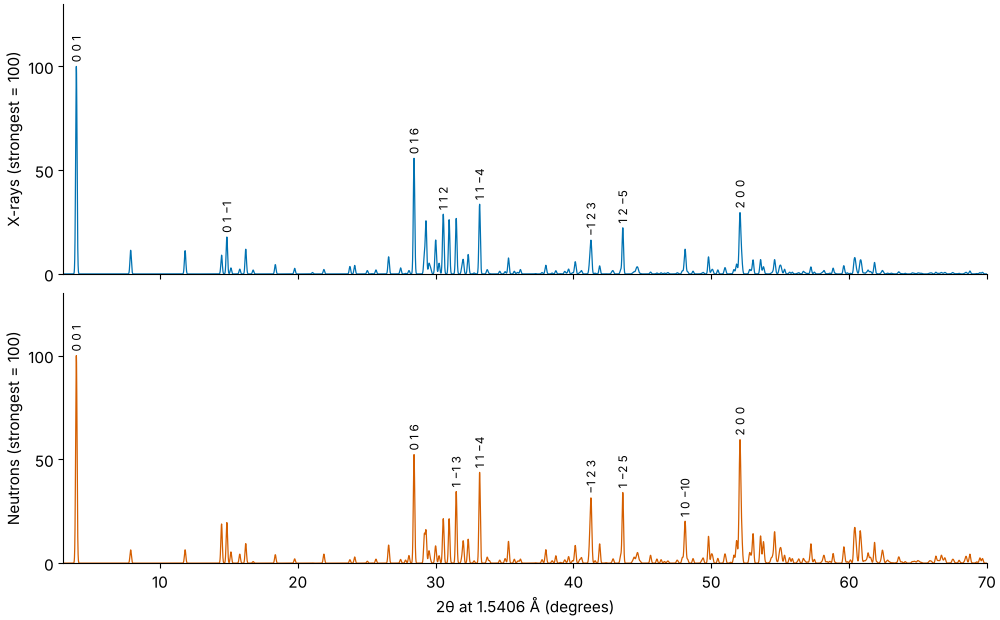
The calculated powder pattern of S1, for X-rays (top) and neutrons (bottom). Lines are given a full width of 0.12°, and some strong peaks are labelled, in the conventional cell of S1, by the reflection that adds the most at their top.

## Polymorph S1

DFT's static cell, in P1, has a = 3.500, b = 6.078 and c = 22.279 Å, with α = 91.9°, β = 90.1° and γ = 90.0°. The thermal strain comes from the learned potential's phonons in twelve strained cells. To first order it is the elastic compliance times Σ E·γ/V, where E is a mode's energy with its zero-point part, γ its Grüneisen tensor and V the volume. At 300 K that gives 0.26%, 0.68% and 0.74% along a, b and c. The cell then has a = 3.509, b = 6.119 and c = 22.443 Å, with α = 92.2°, β = 90.1° and γ = 90.0°, which is 1.7% larger in volume. The fractional coordinates are left as DFT's.

### Thermal motion

An atom of mass m has U = Σ E·e·e*/(m·ω²), averaged over the mesh's wave vectors and summed over the branches, where E is a mode's energy with its zero-point part and e the atom's part of its eigenvector. These come from the learned potential's harmonic phonons, on a mesh of 20×12×4. A finite mesh misses a little of the longest waves' motion. At 300 K the distinct sites have the following, in Å², with B = 8π²U for the mean.

| Element and Wyckoff letter | x | y | z | Least U | Middle | Greatest | Mean U | B |
| --- | --- | --- | --- | --- | --- | --- | --- | --- |
| F a | 0.6456 | 0.0861 | 0.1806 | 0.0171 | 0.0465 | 0.0548 | 0.0395 | 3.12 |
| Si a | 0.1385 | 0.4294 | 0.0425 | 0.0101 | 0.0145 | 0.0215 | 0.0153 | 1.21 |
| Si a | 0.6471 | 0.9625 | 0.2427 | 0.0116 | 0.0156 | 0.0226 | 0.0166 | 1.31 |
| Si a | 0.1376 | 0.1755 | 0.9283 | 0.0101 | 0.0149 | 0.0209 | 0.0153 | 1.21 |
| Si a | 0.6504 | 0.6112 | 0.7081 | 0.0082 | 0.0107 | 0.0165 | 0.0118 | 0.93 |
| Fe a | 0.1514 | 0.0410 | 0.3808 | 0.0125 | 0.0173 | 0.0191 | 0.0163 | 1.28 |
| Fe a | 0.1513 | 0.1409 | 0.6358 | 0.0130 | 0.0146 | 0.0205 | 0.0160 | 1.27 |
| Fe a | 0.6514 | 0.0632 | 0.4848 | 0.0132 | 0.0153 | 0.0167 | 0.0151 | 1.19 |
| Se a | 0.1374 | 0.0585 | 0.0245 | 0.0171 | 0.0202 | 0.0216 | 0.0196 | 1.55 |
| Se a | 0.6509 | 0.7866 | 0.4066 | 0.0146 | 0.0146 | 0.0183 | 0.0158 | 1.25 |
| Se a | 0.1505 | 0.5034 | 0.7673 | 0.0086 | 0.0129 | 0.0268 | 0.0161 | 1.27 |
| Se a | 0.1466 | 0.7217 | 0.2452 | 0.0105 | 0.0196 | 0.0431 | 0.0244 | 1.93 |
| Se a | 0.6508 | 0.4358 | 0.6157 | 0.0117 | 0.0129 | 0.0161 | 0.0136 | 1.07 |
| Se a | 0.6502 | 0.2253 | 0.3169 | 0.0137 | 0.0174 | 0.0207 | 0.0173 | 1.36 |
| Se a | 0.6371 | 0.0520 | 0.8700 | 0.0111 | 0.0138 | 0.0307 | 0.0185 | 1.46 |
| Se a | 0.1513 | 0.9026 | 0.5467 | 0.0131 | 0.0152 | 0.0204 | 0.0162 | 1.28 |
| Se a | 0.6392 | 0.5557 | 0.0999 | 0.0108 | 0.0137 | 0.0311 | 0.0185 | 1.46 |
| Se a | 0.1516 | 0.3180 | 0.4611 | 0.0130 | 0.0151 | 0.0196 | 0.0159 | 1.25 |
| Se a | 0.6514 | 0.9842 | 0.7038 | 0.0104 | 0.0107 | 0.0195 | 0.0135 | 1.07 |
| Se a | 0.1385 | 0.5465 | 0.9461 | 0.0173 | 0.0206 | 0.0211 | 0.0197 | 1.55 |

| T (K) | Mean U of F | Mean U of Si | Mean U of Fe | Mean U of Se |
| --- | --- | --- | --- | --- |
| 0 | 0.0063 | 0.0026 | 0.0025 | 0.0023 |
| 100 | 0.0146 | 0.0058 | 0.0058 | 0.0062 |
| 200 | 0.0268 | 0.0102 | 0.0107 | 0.0118 |
| 300 | 0.0395 | 0.0148 | 0.0158 | 0.0174 |
| 400 | 0.0522 | 0.0194 | 0.0209 | 0.0231 |
| 600 | 0.0779 | 0.0289 | 0.0312 | 0.0346 |
| 900 | 0.1166 | 0.0431 | 0.0467 | 0.0518 |

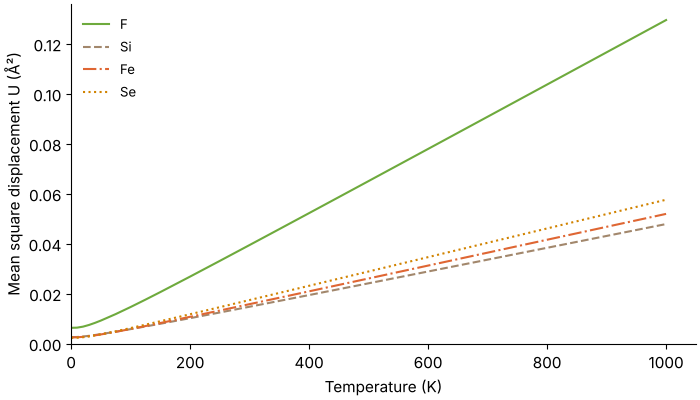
The harmonic mean square displacement along one direction in S1, averaged over directions and over each element's atoms. What remains at 0 K is zero-point motion.

### The strongest X-ray line, worked through

For 0 0 1, d = 22.4260 Å, so 2θ = 3.94° and sin θ/λ = 0.0223 per Å. Each element's sum is over its atoms in the calculated cell of 20, and holds their phases and thermal factors.

| Element | f (electrons) | Sum, real part | Imaginary part |
| --- | --- | --- | --- |
| F | 8.96 | 0.422 | 0.906 |
| Si | 13.88 | 1.649 | −0.138 |
| Fe | 25.85 | −2.384 | 0.023 |
| Se | 33.84 | −0.637 | −0.519 |

Adding f times each sum gives |F| = 57.5 electrons. The line's strength is |F|² times the number of equivalent reflections, 2, times the Lorentz and polarisation factor (1 + cos²2θ)/(sin²θ·cos θ) = 1692.2. Neutrons have the same form without the factor 1 + cos²2θ.

### Lines

From 2θ = 3.1° to 70°, 187 distinct reflections reach 1% of the strongest for X-rays or for neutrons. These are the 150 strongest. Reflections that overlap are listed apart.

| h k l | d (Å) | 2θ (°) | Equivalents | X-ray F (electrons) | X-ray strength (strongest = 100) | Neutron F (fm) | Neutron strength (strongest = 100) |
| --- | --- | --- | --- | --- | --- | --- | --- |
| 0 0 1 | 22.4260 | 3.94 | 2 | 57.5 | 100.0 | 18.4 | 100.0 |
| 0 0 2 | 11.2130 | 7.88 | 2 | 38.9 | 11.4 | 9.3 | 6.4 |
| 0 0 3 | 7.4753 | 11.83 | 2 | 58.1 | 11.2 | 14.0 | 6.4 |
| 0 1 0 | 6.1147 | 14.47 | 2 | 64.1 | 9.0 | 29.2 | 18.9 |
| 0 1 −1 | 5.9577 | 14.86 | 2 | 92.4 | 17.8 | 30.5 | 19.6 |
| 0 1 1 | 5.8426 | 15.15 | 2 | 38.0 | 2.9 | 16.3 | 5.4 |
| 0 0 4 | 5.6065 | 15.79 | 2 | 35.5 | 2.3 | 15.2 | 4.3 |
| 0 1 −2 | 5.4573 | 16.23 | 2 | 82.7 | 11.9 | 23.1 | 9.4 |
| 0 1 2 | 5.2836 | 16.77 | 2 | 34.0 | 1.9 | 6.7 | 0.7 |
| 0 1 −3 | 4.8248 | 18.37 | 2 | 57.7 | 4.5 | 17.1 | 4.1 |
| 0 0 5 | 4.4852 | 19.78 | 2 | 48.2 | 2.7 | 13.1 | 2.1 |
| 0 1 4 | 4.0554 | 21.90 | 2 | 47.8 | 2.1 | 21.0 | 4.4 |
| 0 0 6 | 3.7377 | 23.79 | 2 | 67.4 | 3.6 | 14.0 | 1.7 |
| 0 1 −5 | 3.6848 | 24.13 | 2 | 73.2 | 4.1 | 19.1 | 3.0 |
| 0 1 5 | 3.5520 | 25.05 | 2 | 47.8 | 1.6 | 11.0 | 0.9 |
| 1 0 −2 | 3.3499 | 26.59 | 2 | 81.5 | 4.2 | 25.3 | 4.4 |
| 1 0 2 | 3.3477 | 26.61 | 2 | 82.3 | 4.2 | 25.7 | 4.5 |
| 0 1 −6 | 3.2451 | 27.46 | 2 | 70.9 | 2.9 | 16.7 | 1.8 |
| 0 0 7 | 3.2037 | 27.82 | 2 | 22.8 | 0.3 | 15.4 | 1.5 |
| 1 0 −3 | 3.1778 | 28.06 | 2 | 32.8 | 0.6 | 16.9 | 1.7 |
| 1 0 3 | 3.1750 | 28.08 | 2 | 44.4 | 1.1 | 18.2 | 2.0 |
| 0 1 6 | 3.1359 | 28.44 | 2 | 320.7 | 55.7 | 93.6 | 52.3 |
| 0 2 0 | 3.0573 | 29.19 | 2 | 130.4 | 8.7 | 48.4 | 13.3 |
| 0 2 −1 | 3.0450 | 29.31 | 2 | 217.2 | 23.9 | 49.5 | 13.8 |
| 1 −1 1 | 3.0243 | 29.51 | 2 | 67.9 | 2.3 | 22.7 | 2.9 |
| 1 1 −1 | 3.0227 | 29.53 | 2 | 69.9 | 2.4 | 22.9 | 2.9 |
| 0 2 1 | 3.0138 | 29.62 | 2 | 69.4 | 2.4 | 17.0 | 1.6 |
| 0 2 −2 | 2.9789 | 29.97 | 2 | 81.5 | 3.2 | 22.3 | 2.7 |
| 1 0 −4 | 2.9759 | 30.00 | 2 | 126.1 | 7.7 | 25.8 | 3.6 |
| 1 0 4 | 2.9729 | 30.03 | 2 | 120.6 | 7.0 | 23.7 | 3.0 |
| 1 −1 2 | 2.9518 | 30.25 | 2 | 74.8 | 2.7 | 18.5 | 1.8 |
| 1 1 −2 | 2.9511 | 30.26 | 2 | 73.1 | 2.5 | 18.3 | 1.8 |
| −1 1 2 | 2.9248 | 30.54 | 2 | 174.3 | 14.1 | 45.3 | 10.7 |
| 0 2 2 | 2.9213 | 30.58 | 2 | 58.9 | 1.6 | 13.6 | 1.0 |
| 1 1 2 | 2.9213 | 30.58 | 2 | 180.1 | 15.0 | 46.6 | 11.3 |
| 0 1 −7 | 2.8837 | 30.99 | 2 | 240.7 | 26.1 | 64.9 | 21.4 |
| 1 1 −3 | 2.8378 | 31.50 | 2 | 170.6 | 12.7 | 57.9 | 16.5 |
| 1 −1 3 | 2.8378 | 31.50 | 2 | 179.8 | 14.1 | 60.4 | 17.9 |
| 0 0 8 | 2.8032 | 31.90 | 2 | 47.8 | 1.0 | 17.3 | 1.4 |
| −1 1 3 | 2.8020 | 31.91 | 2 | 61.5 | 1.6 | 12.5 | 0.7 |
| 0 1 7 | 2.7940 | 32.01 | 2 | 99.7 | 4.2 | 41.1 | 8.0 |
| 0 2 3 | 2.7924 | 32.03 | 2 | 68.0 | 1.9 | 21.8 | 2.3 |
| 1 0 −5 | 2.7652 | 32.35 | 2 | 110.6 | 5.0 | 36.4 | 6.2 |
| 1 0 5 | 2.7622 | 32.39 | 2 | 109.9 | 4.9 | 36.0 | 6.1 |
| 1 1 −4 | 2.6967 | 33.19 | 2 | 211.9 | 17.4 | 71.1 | 22.6 |
| 1 −1 4 | 2.6962 | 33.20 | 2 | 204.5 | 16.2 | 69.1 | 21.3 |
| −1 1 4 | 2.6554 | 33.73 | 2 | 57.0 | 1.2 | 20.1 | 1.7 |
| 1 1 4 | 2.6517 | 33.78 | 2 | 54.1 | 1.1 | 18.6 | 1.5 |
| 0 1 −8 | 2.5862 | 34.66 | 2 | 60.4 | 1.3 | 18.8 | 1.5 |
| 1 1 −5 | 2.5415 | 35.29 | 2 | 106.1 | 3.8 | 36.3 | 5.2 |
| 1 −1 5 | 2.5406 | 35.30 | 2 | 107.4 | 3.9 | 36.6 | 5.3 |
| 0 1 8 | 2.5119 | 35.72 | 2 | 62.4 | 1.3 | 21.9 | 1.9 |
| 0 2 5 | 2.4822 | 36.16 | 2 | 81.0 | 2.1 | 22.6 | 1.9 |
| 1 0 −7 | 2.3672 | 37.98 | 2 | 90.5 | 2.4 | 32.5 | 3.7 |
| 1 0 7 | 2.3646 | 38.02 | 2 | 87.6 | 2.2 | 31.4 | 3.4 |
| 0 2 6 | 2.3231 | 38.73 | 2 | 74.9 | 1.6 | 32.5 | 3.5 |
| 1 −2 2 | 2.2716 | 39.64 | 2 | 68.3 | 1.2 | 22.7 | 1.7 |
| 1 2 −2 | 2.2702 | 39.67 | 2 | 66.0 | 1.1 | 22.0 | 1.6 |
| −1 2 2 | 2.2464 | 40.11 | 2 | 106.4 | 2.9 | 36.8 | 4.3 |
| 1 2 2 | 2.2438 | 40.16 | 2 | 115.2 | 3.4 | 40.1 | 5.1 |
| 1 0 −8 | 2.1913 | 41.16 | 2 | 102.5 | 2.5 | 38.4 | 4.5 |
| 1 0 8 | 2.1890 | 41.21 | 2 | 109.8 | 2.9 | 41.2 | 5.1 |
| −1 2 3 | 2.1863 | 41.26 | 2 | 189.3 | 8.6 | 73.2 | 16.1 |
| 1 2 3 | 2.1837 | 41.31 | 2 | 183.2 | 8.1 | 71.3 | 15.2 |
| 1 −2 4 | 2.1543 | 41.90 | 2 | 91.3 | 1.9 | 39.8 | 4.6 |
| 1 2 −4 | 2.1537 | 41.91 | 2 | 92.3 | 2.0 | 40.3 | 4.7 |
| 0 2 −8 | 2.1069 | 42.89 | 2 | 68.9 | 1.0 | 25.9 | 1.9 |
| 1 1 −8 | 2.0825 | 43.42 | 2 | 64.0 | 0.9 | 25.1 | 1.7 |
| 1 −1 8 | 2.0812 | 43.45 | 2 | 64.8 | 0.9 | 25.4 | 1.8 |
| 1 −2 5 | 2.0749 | 43.58 | 2 | 228.4 | 11.1 | 78.9 | 17.0 |
| 1 2 −5 | 2.0747 | 43.59 | 2 | 229.0 | 11.2 | 79.1 | 17.0 |
| 1 0 9 | 2.0306 | 44.59 | 2 | 86.9 | 1.5 | 25.5 | 1.7 |
| −1 2 5 | 2.0277 | 44.65 | 2 | 72.8 | 1.1 | 25.0 | 1.6 |
| 0 2 8 | 2.0277 | 44.65 | 2 | 69.6 | 1.0 | 25.7 | 1.7 |
| 1 2 5 | 2.0252 | 44.71 | 2 | 75.4 | 1.1 | 25.7 | 1.7 |
| 1 2 −6 | 1.9879 | 45.60 | 2 | 46.9 | 0.4 | 26.4 | 1.8 |
| 1 −2 6 | 1.9879 | 45.60 | 2 | 46.3 | 0.4 | 26.2 | 1.7 |
| 0 2 −9 | 1.9690 | 46.06 | 2 | 49.1 | 0.5 | 28.3 | 2.0 |
| 0 1 −11 | 1.9568 | 46.36 | 2 | 54.3 | 0.5 | 26.2 | 1.7 |
| 0 3 4 | 1.8923 | 48.04 | 2 | 93.1 | 1.5 | 35.5 | 2.9 |
| 1 0 −10 | 1.8906 | 48.09 | 2 | 199.7 | 6.8 | 70.4 | 11.4 |
| 1 0 10 | 1.8887 | 48.14 | 2 | 189.0 | 6.1 | 66.7 | 10.2 |
| 0 3 −5 | 1.8831 | 48.29 | 2 | 78.7 | 1.0 | 28.3 | 1.8 |
| 0 0 12 | 1.8688 | 48.68 | 2 | 89.7 | 1.3 | 31.1 | 2.2 |
| 0 2 −10 | 1.8424 | 49.43 | 2 | 64.2 | 0.7 | 30.5 | 2.0 |
| 0 3 5 | 1.8293 | 49.81 | 2 | 228.7 | 8.2 | 77.1 | 12.9 |
| 1 1 −10 | 1.8227 | 50.00 | 2 | 69.7 | 0.8 | 31.6 | 2.2 |
| 1 −1 10 | 1.8215 | 50.03 | 2 | 62.2 | 0.6 | 29.0 | 1.8 |
| 0 3 −6 | 1.8191 | 50.11 | 2 | 108.8 | 1.8 | 35.3 | 2.7 |
| −1 1 10 | 1.7902 | 50.97 | 2 | 112.6 | 1.9 | 36.6 | 2.8 |
| 1 1 10 | 1.7881 | 51.04 | 2 | 110.7 | 1.8 | 35.6 | 2.6 |
| 0 1 12 | 1.7683 | 51.65 | 2 | 119.6 | 2.1 | 43.3 | 3.8 |
| 1 0 −11 | 1.7636 | 51.80 | 2 | 104.2 | 1.6 | 39.2 | 3.1 |
| 1 0 11 | 1.7619 | 51.85 | 2 | 110.6 | 1.8 | 41.9 | 3.6 |
| 0 3 6 | 1.7612 | 51.87 | 2 | 86.9 | 1.1 | 40.4 | 3.3 |
| −1 2 8 | 1.7567 | 52.01 | 2 | 186.6 | 5.0 | 70.8 | 10.1 |
| 1 2 8 | 1.7546 | 52.08 | 2 | 193.9 | 5.3 | 73.1 | 10.8 |
| 2 0 0 | 1.7545 | 52.09 | 2 | 344.1 | 16.8 | 133.1 | 35.7 |
| −1 3 1 | 1.7533 | 52.13 | 2 | 193.0 | 5.3 | 66.5 | 8.9 |
| 1 3 1 | 1.7517 | 52.17 | 2 | 197.1 | 5.5 | 68.2 | 9.3 |
| 1 −3 2 | 1.7506 | 52.21 | 2 | 90.6 | 1.2 | 28.0 | 1.6 |
| 0 3 −7 | 1.7504 | 52.22 | 2 | 122.0 | 2.1 | 49.1 | 4.8 |
| 1 3 −2 | 1.7495 | 52.25 | 2 | 91.2 | 1.2 | 28.0 | 1.6 |
| −1 3 2 | 1.7331 | 52.78 | 2 | 95.3 | 1.3 | 38.8 | 3.0 |
| 1 3 2 | 1.7315 | 52.83 | 2 | 86.7 | 1.0 | 35.8 | 2.5 |
| 1 −3 3 | 1.7288 | 52.92 | 2 | 68.5 | 0.6 | 28.1 | 1.5 |
| 0 0 13 | 1.7251 | 53.04 | 2 | 218.2 | 6.5 | 83.4 | 13.6 |
| 1 1 −11 | 1.7096 | 53.56 | 2 | 161.1 | 3.5 | 58.2 | 6.5 |
| 1 −1 11 | 1.7084 | 53.60 | 2 | 164.8 | 3.6 | 59.8 | 6.9 |
| −1 3 3 | 1.7037 | 53.76 | 2 | 123.1 | 2.0 | 55.7 | 5.9 |
| 1 3 3 | 1.7020 | 53.82 | 2 | 125.0 | 2.1 | 56.7 | 6.1 |
| 2 −1 1 | 1.6833 | 54.47 | 2 | 66.8 | 0.6 | 30.8 | 1.8 |
| −1 1 11 | 1.6800 | 54.58 | 2 | 99.3 | 1.3 | 38.7 | 2.8 |
| 0 3 −8 | 1.6795 | 54.60 | 2 | 190.8 | 4.6 | 71.9 | 9.7 |
| 1 1 11 | 1.6781 | 54.65 | 2 | 101.9 | 1.3 | 39.8 | 3.0 |
| −1 2 9 | 1.6692 | 54.97 | 2 | 131.7 | 2.2 | 42.4 | 3.3 |
| 1 2 9 | 1.6672 | 55.04 | 2 | 119.6 | 1.8 | 38.1 | 2.7 |
| −1 3 4 | 1.6664 | 55.06 | 2 | 93.3 | 1.1 | 35.1 | 2.3 |
| 1 3 4 | 1.6647 | 55.13 | 2 | 89.2 | 1.0 | 33.2 | 2.0 |
| 1 −3 5 | 1.6595 | 55.31 | 2 | 94.3 | 1.1 | 32.1 | 1.9 |
| 1 3 −5 | 1.6590 | 55.33 | 2 | 98.2 | 1.2 | 33.0 | 2.0 |
| 0 1 13 | 1.6438 | 55.89 | 2 | 83.3 | 0.8 | 34.6 | 2.2 |
| 0 2 −12 | 1.6225 | 56.69 | 2 | 99.7 | 1.2 | 35.0 | 2.2 |
| 0 3 −9 | 1.6083 | 57.24 | 2 | 167.6 | 3.2 | 69.9 | 8.5 |
| 0 0 14 | 1.6019 | 57.49 | 2 | 88.1 | 0.9 | 32.6 | 1.8 |
| −1 2 10 | 1.5855 | 58.13 | 2 | 80.4 | 0.7 | 33.0 | 1.8 |
| 1 2 10 | 1.5837 | 58.21 | 2 | 80.6 | 0.7 | 32.5 | 1.8 |
| 0 2 12 | 1.5679 | 58.85 | 2 | 160.5 | 2.8 | 52.8 | 4.6 |
| 1 2 −11 | 1.5499 | 59.61 | 2 | 131.7 | 1.8 | 45.0 | 3.3 |
| 1 −2 11 | 1.5493 | 59.63 | 2 | 128.3 | 1.7 | 43.8 | 3.1 |
| −2 1 6 | 1.5320 | 60.37 | 2 | 223.5 | 5.1 | 83.1 | 11.0 |
| 2 1 6 | 1.5302 | 60.45 | 2 | 230.9 | 5.4 | 86.0 | 11.8 |
| 0 2 −13 | 1.5278 | 60.56 | 2 | 102.9 | 1.1 | 44.5 | 3.1 |
| 0 4 −2 | 1.5225 | 60.79 | 2 | 181.2 | 3.3 | 70.6 | 7.9 |
| 2 −2 0 | 1.5223 | 60.80 | 2 | 86.3 | 0.7 | 42.6 | 2.9 |
| 2 2 0 | 1.5211 | 60.85 | 2 | 93.8 | 0.9 | 44.1 | 3.1 |
| 2 −2 1 | 1.5207 | 60.87 | 2 | 162.5 | 2.6 | 46.6 | 3.4 |
| 2 2 −1 | 1.5197 | 60.91 | 2 | 153.4 | 2.3 | 43.0 | 2.9 |
| 0 4 −3 | 1.5091 | 61.39 | 2 | 134.3 | 1.8 | 55.2 | 4.7 |
| −1 2 11 | 1.5064 | 61.51 | 2 | 78.6 | 0.6 | 31.9 | 1.6 |
| 1 2 11 | 1.5048 | 61.58 | 2 | 80.1 | 0.6 | 32.9 | 1.7 |
| 2 1 −7 | 1.4992 | 61.83 | 2 | 168.6 | 2.7 | 56.8 | 5.0 |
| 2 −1 7 | 1.4985 | 61.87 | 2 | 180.5 | 3.1 | 60.4 | 5.6 |
| −2 1 7 | 1.4867 | 62.41 | 2 | 79.6 | 0.6 | 40.9 | 2.5 |
| 2 1 7 | 1.4849 | 62.50 | 2 | 65.2 | 0.4 | 35.8 | 1.9 |
| 1 3 −10 | 1.4087 | 66.30 | 2 | 69.0 | 0.4 | 33.8 | 1.6 |
| 1 −3 10 | 1.4086 | 66.30 | 2 | 68.7 | 0.4 | 33.9 | 1.6 |
| −1 4 3 | 1.3693 | 68.47 | 2 | 79.4 | 0.5 | 39.0 | 2.0 |
| 1 4 3 | 1.3682 | 68.53 | 2 | 76.2 | 0.4 | 37.8 | 1.9 |
| 0 2 −15 | 1.3639 | 68.77 | 2 | 123.9 | 1.2 | 50.9 | 3.4 |

## Limits

As a test, six supercells were drawn from the harmonic phonons' own distribution of displacements, with zero-point motion. This is the rms force that the harmonic constants miss in them, as a share of the whole, at the first of 100, 300 and 600 K where it passes 40%. The test's supercell is smaller than the phonons', and has harmonic constants of its own. A large share need not shift an element's mean frequency much.

| T (K) | All atoms of S1 | F | Si | Fe | Se |
| --- | --- | --- | --- | --- | --- |
| 300 | 30% | 56% | 28% | 29% | 22% |

Texture, absorption, anomalous scattering and diffuse scattering are left out. Each ordering is periodic, so lines that come only from its order would be weaker, broader or absent in a disordered sample. The neutron pattern is the nuclei's alone, with no magnetic lines. For F in S1 56% of the rms force isn't harmonic at 300 K, so that element's motion is rough from there. No separate long-range electric term is added to the phonons, so the splitting of longitudinal from transverse optical modes is missing at Γ and rough near it. Fluorescence from Fe would raise the background at this wavelength (copper Kα₁).
